# Ion migration: ZrBClO3, polymorph S1

The nominal charges in ZrBClO3 are Zr +4, B +3, Cl -1 and O -2.

Barriers to a vacancy's hops by the climbing-image nudged elastic band, in a learned interatomic potential that is given the cell's charge. It asks whether any ion moves easily enough to conduct. Only single vacancies are followed. Interstitials, the cost of making a vacancy, its trapping by dopants, grain boundaries and electronic conduction are left out, and the nuclei are classical. No run with vacancies was made. No barrier was checked in DFT.

## The cell

The hops below are between the numbered atoms of the cell as the potential relaxed it.

Relaxed again in the learned potential, the cell has 24 atoms, with a = 6.361, b = 7.331 and c = 7.693 Å, α = 90.0°, β = 90.0° and γ = 90.0°. Its volume is 14.948 Å³ per atom, 0.4% more than in r²SCAN+rVV10. This is the smallest cell with its shortest edges, and all directions below refer to it.

| Atom | Element | x | y | z |
| --- | --- | --- | --- | --- |
| 1 | B | 0.7500 | 0.1997 | 0.3393 |
| 2 | B | 0.2500 | 0.3003 | 0.8393 |
| 3 | B | 0.7500 | 0.6997 | 0.1607 |
| 4 | B | 0.2500 | 0.8003 | 0.6607 |
| 5 | O | 0.4262 | 0.3677 | 0.9217 |
| 6 | O | 0.5738 | 0.6323 | 0.0783 |
| 7 | O | 0.2500 | 0.2041 | 0.6924 |
| 8 | O | 0.7500 | 0.7959 | 0.3076 |
| 9 | O | 0.5738 | 0.1323 | 0.4217 |
| 10 | O | 0.9262 | 0.6323 | 0.0783 |
| 11 | O | 0.0738 | 0.8677 | 0.5783 |
| 12 | O | 0.7500 | 0.2959 | 0.1924 |
| 13 | O | 0.9262 | 0.1323 | 0.4217 |
| 14 | O | 0.0738 | 0.3677 | 0.9217 |
| 15 | O | 0.4262 | 0.8677 | 0.5783 |
| 16 | O | 0.2500 | 0.7041 | 0.8076 |
| 17 | Cl | 0.7500 | 0.0666 | 0.8390 |
| 18 | Cl | 0.2500 | 0.4334 | 0.3390 |
| 19 | Cl | 0.2500 | 0.9334 | 0.1610 |
| 20 | Cl | 0.7500 | 0.5666 | 0.6610 |
| 21 | Zr | 0.2500 | 0.5945 | 0.0366 |
| 22 | Zr | 0.7500 | 0.9055 | 0.5366 |
| 23 | Zr | 0.7500 | 0.4055 | 0.9634 |
| 24 | Zr | 0.2500 | 0.0945 | 0.4634 |

## Hops of an O vacancy

Taking out one O ion leaves a cell of charge +2, by the nominal charges, and that was given to the potential. The box was 2×2×2 cells, with 192 sites and a width of 12.7 Å. All energies are differences at one charge. In Pnma the cell's 12 O sites are of 2 kinds, with 35 distinct hops of up to 6.5 Å. The shortest, and any others needed to join the sites, were calculated, 5 in all. A longer hop, or a way through another element's sites, can be easier, so the barriers below are upper bounds in that respect.

For each hop both ends were relaxed, and a band of seven images between them was relaxed with its highest image climbing to the saddle, until no nudged force was over 0.03 eV/Å. Each band follows, with the moving ion's fractional coordinates. Energies are measured from the lowest point of all the bands, which is the vacancy's lowest form and can lie between two sites. A band can settle on a ridge or fail to converge, so those that failed, and those within 0.25 eV of the highest crossing, were tried twice more from other starts. The lowest is kept.

Hop 1 takes the ion from the site of atom 14 in cell [0 0 0] to that of atom 5. At the highest image its neighbours are B at 1.26, Zr at 2.14, O at 2.50, O at 2.72, O at 2.91, O at 2.92 Å. The tries that converged had saddles at 0.399, 0.393 and 0.395 eV.

| Path (Å) | x | y | z | Energy (eV) |
| --- | --- | --- | --- | --- |
| 0.00 | 0.107 | 0.373 | 0.945 | 0.127 |
| 0.35 | 0.131 | 0.369 | 0.951 | 0.158 |
| 0.69 | 0.170 | 0.366 | 0.958 | 0.278 |
| 1.02 | 0.211 | 0.363 | 0.963 | 0.365 |
| 1.33 | 0.252 | 0.363 | 0.964 | 0.393 |
| 1.66 | 0.295 | 0.364 | 0.962 | 0.356 |
| 1.99 | 0.336 | 0.366 | 0.957 | 0.262 |
| 2.31 | 0.372 | 0.370 | 0.951 | 0.151 |
| 2.64 | 0.393 | 0.373 | 0.945 | 0.127 |

Hop 2 takes the ion from the site of atom 7 in cell [0 0 0] to that of atom 5. At the highest image its neighbours are B at 1.24, O at 2.51, Zr at 2.67, Cl at 2.96, Zr at 3.06, O at 3.12 Å. The tries that converged had saddles at 1.119, 1.119 and 1.123 eV.

| Path (Å) | x | y | z | Energy (eV) |
| --- | --- | --- | --- | --- |
| 0.00 | 0.257 | 0.208 | 0.687 | 0.126 |
| 0.51 | 0.280 | 0.216 | 0.697 | 0.180 |
| 1.02 | 0.318 | 0.223 | 0.715 | 0.398 |
| 1.53 | 0.365 | 0.237 | 0.747 | 0.863 |
| 2.03 | 0.408 | 0.256 | 0.785 | 1.119 |
| 2.84 | 0.452 | 0.276 | 0.853 | 0.984 |
| 3.62 | 0.450 | 0.301 | 0.883 | 1.102 |
| 4.39 | 0.430 | 0.342 | 0.918 | 1.093 |
| 5.16 | 0.403 | 0.372 | 0.951 | 0.981 |

Hop 3 takes the ion from the site of atom 15 in cell [0 −1 0] to that of atom 9. At the highest image its neighbours are Zr at 1.94, Zr at 1.98, B at 2.24, O at 2.51, O at 2.72, O at 2.80 Å. The tries that converged had saddles at 1.143, 1.143 and 1.146 eV.

| Path (Å) | x | y | z | Energy (eV) |
| --- | --- | --- | --- | --- |
| 0.00 | 0.432 | -0.109 | 0.567 | 0.125 |
| 0.44 | 0.435 | -0.084 | 0.556 | 0.595 |
| 0.88 | 0.457 | -0.057 | 0.534 | 1.143 |
| 1.33 | 0.479 | -0.027 | 0.515 | 1.101 |
| 1.78 | 0.505 | 0.008 | 0.497 | 1.095 |
| 2.21 | 0.528 | 0.038 | 0.481 | 1.111 |
| 2.62 | 0.548 | 0.065 | 0.460 | 1.120 |
| 3.02 | 0.568 | 0.090 | 0.440 | 0.374 |
| 3.42 | 0.568 | 0.109 | 0.434 | 0.125 |

Hop 4 takes the ion from the site of atom 11 in cell [0 −1 0] to that of atom 7. At the highest image its neighbours are B at 1.40, Zr at 2.04, O at 2.26, O at 2.42, B at 2.56, O at 2.57 Å. The tries that converged had saddles at 1.771 and 1.764 eV.

| Path (Å) | x | y | z | Energy (eV) |
| --- | --- | --- | --- | --- |
| 0.00 | 0.069 | -0.102 | 0.592 | 0.981 |
| 0.52 | 0.077 | -0.077 | 0.609 | 1.034 |
| 1.05 | 0.089 | -0.049 | 0.628 | 1.201 |
| 1.57 | 0.120 | -0.010 | 0.654 | 1.566 |
| 2.09 | 0.164 | 0.027 | 0.678 | 1.764 |
| 3.30 | 0.231 | 0.096 | 0.733 | 0.090 |
| 4.54 | 0.249 | 0.104 | 0.725 | 0.000 |
| 5.78 | 0.241 | 0.171 | 0.689 | 0.207 |
| 7.02 | 0.245 | 0.191 | 0.692 | 0.123 |

Hop 5 takes the ion from the site of atom 14 in cell [1 0 −1] to that of atom 12. At the highest image its neighbours are Zr at 1.86, B at 2.41, O at 2.54, Zr at 2.63, O at 2.91, Cl at 3.02 Å.

| Path (Å) | x | y | z | Energy (eV) |
| --- | --- | --- | --- | --- |
| 0.00 | 1.078 | 0.362 | -0.080 | 0.980 |
| 1.15 | 1.068 | 0.359 | -0.073 | 1.134 |
| 2.31 | 1.060 | 0.357 | -0.068 | 1.025 |
| 3.45 | 1.018 | 0.363 | 0.010 | 2.676 |
| 4.58 | 0.935 | 0.336 | 0.101 | 3.344 |
| 5.22 | 0.884 | 0.310 | 0.144 | 2.017 |
| 5.86 | 0.835 | 0.293 | 0.164 | 0.742 |
| 6.51 | 0.792 | 0.286 | 0.174 | 0.258 |
| 7.15 | 0.757 | 0.286 | 0.185 | 0.126 |

A hop's forward barrier is its saddle less its start, and its backward one the saddle less its end. The last column is the furthest that any other atom ends from where it began, which is large when the hop rearranges its surroundings.

| Hop | Length (Å) | Start (eV) | Saddle (eV) | End (eV) | Forward (eV) | Back (eV) | Steps | Others move (Å) |
| --- | --- | --- | --- | --- | --- | --- | --- | --- |
| 1 | 2.24 | 0.127 | 0.393 | 0.127 | 0.266 | 0.267 | 84 | 1.01 |
| 2 | 2.41 | 0.126 | 1.119 | 0.981 | 0.992 | 0.138 | 216 | 1.07 |
| 3 | 2.47 | 0.125 | 1.143 | 0.125 | 1.018 | 1.018 | 134 | 0.66 |
| 4 | 2.85 | 0.981 | 1.764 | 0.123 | 0.783 | 1.641 | 200 | 0.82 |
| 5 | 2.98 | 0.980 | 3.344 | 0.126 | 2.364 | 3.218 | 219 | 0.87 |

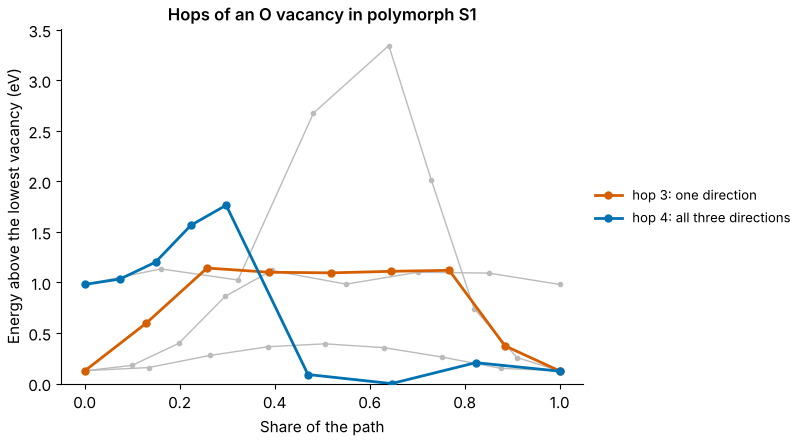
The energy along 5 hops of an O vacancy in polymorph S1, with a point for each image of the band. The coloured ones are those that first open a way across the crystal.

The ends also give a vacancy's energy on each kind of site. Where the lowest and highest differ, the vacancy can relax in more than one way.

| Atoms | Lowest end (eV) | Highest end (eV) |
| --- | --- | --- |
| 5, 6, 9, 10, 11, 13, 14 and 15 | 0.123 | 0.127 |
| 7, 8, 12 and 16 | 0.980 | 0.981 |

An easy hop may only rattle a vacancy between two sites. So the hops and their copies under the symmetry were added in order of their saddles, until they joined a site to its own image in another cell. That saddle, measured from the lowest vacancy, is the barrier to crossing the crystal.

| Crosses | Barrier (eV) | Set by hop |
| --- | --- | --- |
| along [1 0 0] | 1.143 | 3 |
| in all three directions | 1.764 | 4 |

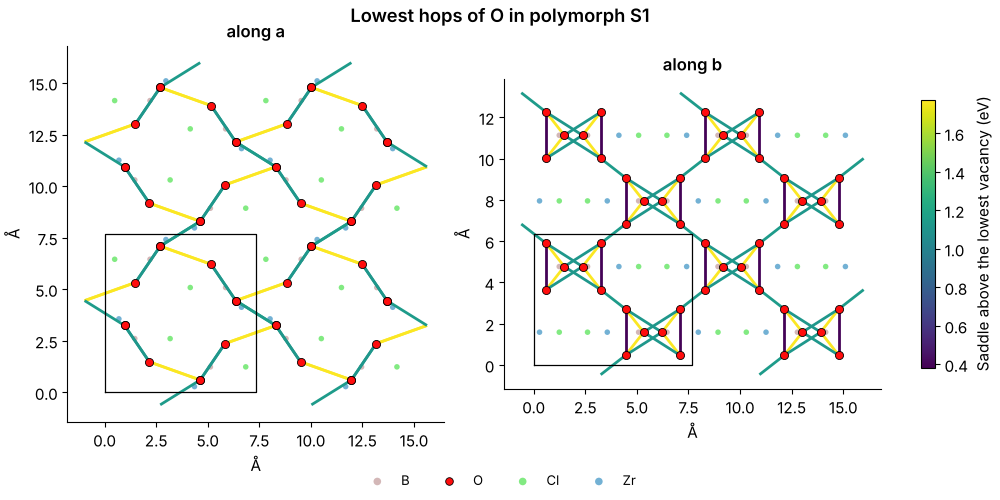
The O sites of polymorph S1 (outlined) and the hops between them whose saddles lie at most 1.76 eV above the lowest vacancy, drawn as straight lines and coloured by that height. They cross the crystal in all three directions. The black outline is the smallest cell (a, b, c = 6.36, 7.33, 7.69 Å; α, β, γ = 90°, 90°, 90°), whose axes needn't be the conventional cell's. Hops that overlap in projection may lie at different depths.

A vacancy's strain and charge reach its images, so the limiting hops were found again in 3×3×3 cells (648 sites, 19.1 Å wide). The largest of the changes in a hop's forward barrier, its backward barrier and its saddle's height above the band's lowest point is taken as the error, or 0.01 eV if it's less.

| Hop | The band's energies in the larger box (eV) | Forward and back there (eV) | In the first box (eV) |
| --- | --- | --- | --- |
| 3 | 0.000, 0.476, 0.907, 0.844, 0.830, 0.853, 0.951, 0.273, 0.001 | 0.951, 0.950 | 1.018, 1.018 |
| 4 | 0.000, -0.092, -0.095, 0.225, 0.512, -1.019, -1.067, -0.964, -1.045 | 0.512, 1.556 | 0.783, 1.641 |

In hop 4 the difference between the ends, or the band's dip below its start, changes by over 0.1 eV, so the vacancy relaxed differently in the larger box.

An O vacancy crosses the crystal along [1 0 0] over 1.14 ± 0.07 eV and in all three directions over 1.76 ± 0.27 eV. The error is the change in the limiting hop's own barrier in a larger box,
  though a way in more directions may need an earlier row's hop too, and share its error. It leaves out any change in that hop's height above the lowest vacancy, and the potential's own error.

With no vacancies put in, no diffusion of O through the framework was resolved in 40 ps at up to 1975 K.

## Hops of a B vacancy

Taking out one B ion leaves a cell of charge -3, by the nominal charges, and that was given to the potential. The box was 2×2×2 cells, with 192 sites and a width of 12.7 Å. All energies are differences at one charge. In Pnma the cell's 4 B sites are of 1 kind, with 5 distinct hops of up to 6.5 Å. The shortest, and any others needed to join the sites, were calculated, 4 in all. A longer hop, or a way through another element's sites, can be easier, so the barriers below are upper bounds in that respect.

For each hop both ends were relaxed, and a band of seven images between them was relaxed with its highest image climbing to the saddle, until no nudged force was over 0.03 eV/Å. Each band follows, with the moving ion's fractional coordinates. Energies are measured from the lowest point of all the bands, which is the vacancy's lowest form and can lie between two sites. A band can settle on a ridge or fail to converge, so those that failed, and those within 0.25 eV of the highest crossing, were tried twice more from other starts. The lowest is kept.

Hop 1 takes the ion from the site of atom 3 in cell [0 0 0] to that of atom 1. At the highest image its neighbours are O at 1.27, O at 1.29, O at 2.27, O at 2.65, Zr at 2.80, O at 2.90 Å.

| Path (Å) | x | y | z | Energy (eV) |
| --- | --- | --- | --- | --- |
| 0.00 | 0.751 | 0.686 | 0.169 | 0.000 |
| 1.05 | 0.751 | 0.686 | 0.160 | 0.188 |
| 2.10 | 0.756 | 0.616 | 0.188 | 0.385 |
| 3.16 | 0.824 | 0.569 | 0.240 | 0.776 |
| 4.22 | 0.765 | 0.508 | 0.301 | 1.906 |
| 5.30 | 0.791 | 0.443 | 0.324 | 2.187 |
| 6.57 | 0.758 | 0.295 | 0.349 | 1.475 |
| 7.84 | 0.750 | 0.233 | 0.341 | 0.144 |
| 9.13 | 0.750 | 0.216 | 0.340 | 0.003 |

Hop 3 takes the ion from the site of atom 2 in cell [0 0 −1] to that of atom 1. At the highest image its neighbours are O at 1.27, O at 1.29, Zr at 2.37, O at 2.57, O at 2.81, O at 2.85 Å. The tries that converged had saddles at 4.744 and 4.743 eV.

| Path (Å) | x | y | z | Energy (eV) |
| --- | --- | --- | --- | --- |
| 0.00 | 0.244 | 0.299 | -0.165 | 0.002 |
| 1.53 | 0.296 | 0.266 | -0.116 | 1.899 |
| 3.05 | 0.458 | 0.239 | -0.005 | 4.743 |
| 4.49 | 0.481 | 0.197 | 0.067 | 3.645 |
| 5.92 | 0.504 | 0.170 | 0.096 | 3.615 |
| 7.35 | 0.557 | 0.205 | 0.186 | 1.606 |
| 8.78 | 0.590 | 0.235 | 0.208 | 0.892 |
| 10.21 | 0.732 | 0.204 | 0.313 | 0.865 |
| 11.61 | 0.757 | 0.205 | 0.349 | 0.004 |

Hop 4 takes the ion from the site of atom 4 in cell [0 0 0] to that of atom 1. At the highest image its neighbours are Cl at 1.80, Cl at 1.84, O at 2.24, O at 2.30, O at 3.01, O at 3.14 Å.

| Path (Å) | x | y | z | Energy (eV) |
| --- | --- | --- | --- | --- |
| 0.00 | 0.249 | 0.798 | 0.660 | 0.003 |
| 1.16 | 0.269 | 0.753 | 0.628 | 0.656 |
| 2.31 | 0.359 | 0.667 | 0.605 | 2.875 |
| 3.45 | 0.455 | 0.616 | 0.530 | 6.012 |
| 4.60 | 0.516 | 0.513 | 0.461 | 11.943 |
| 5.90 | 0.535 | 0.385 | 0.481 | 6.157 |
| 7.20 | 0.568 | 0.329 | 0.366 | 3.189 |
| 8.49 | 0.715 | 0.247 | 0.367 | 0.853 |
| 9.77 | 0.751 | 0.201 | 0.340 | 0.004 |

A hop's forward barrier is its saddle less its start, and its backward one the saddle less its end. The last column is the furthest that any other atom ends from where it began, which is large when the hop rearranges its surroundings.

| Hop | Length (Å) | Start (eV) | Saddle (eV) | End (eV) | Forward (eV) | Back (eV) | Steps | Others move (Å) |
| --- | --- | --- | --- | --- | --- | --- | --- | --- |
| 1 | 3.91 | 0.000 | 2.187 | 0.003 | 2.187 | 2.184 | 185 | 0.84 |
| 2 | 4.98 | did not converge |  |  |  |  |  |  |
| 3 | 5.05 | 0.002 | 4.743 | 0.004 | 4.741 | 4.739 | 245 | 0.70 |
| 4 | 5.97 | 0.003 | 11.943 | 0.004 | 11.940 | 11.939 | 185 | 0.67 |

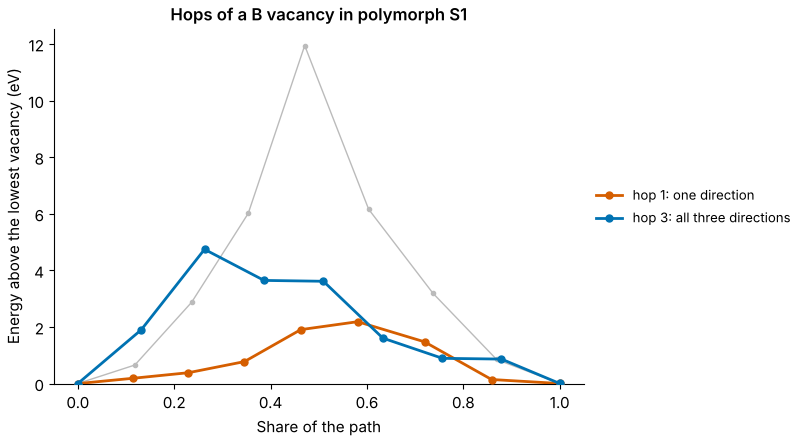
The energy along 3 hops of a B vacancy in polymorph S1, with a point for each image of the band. The coloured ones are those that first open a way across the crystal.

The ends also give a vacancy's energy on each kind of site. Where the lowest and highest differ, the vacancy can relax in more than one way.

| Atoms | Lowest end (eV) | Highest end (eV) |
| --- | --- | --- |
| 1, 2, 3 and 4 | 0.000 | 0.004 |

An easy hop may only rattle a vacancy between two sites. So the hops and their copies under the symmetry were added in order of their saddles, until they joined a site to its own image in another cell. That saddle, measured from the lowest vacancy, is the barrier to crossing the crystal.

| Crosses | Barrier (eV) | Set by hop |
| --- | --- | --- |
| along [0 1 0] | 2.187 | 1 |
| in all three directions | 4.743 | 3 |

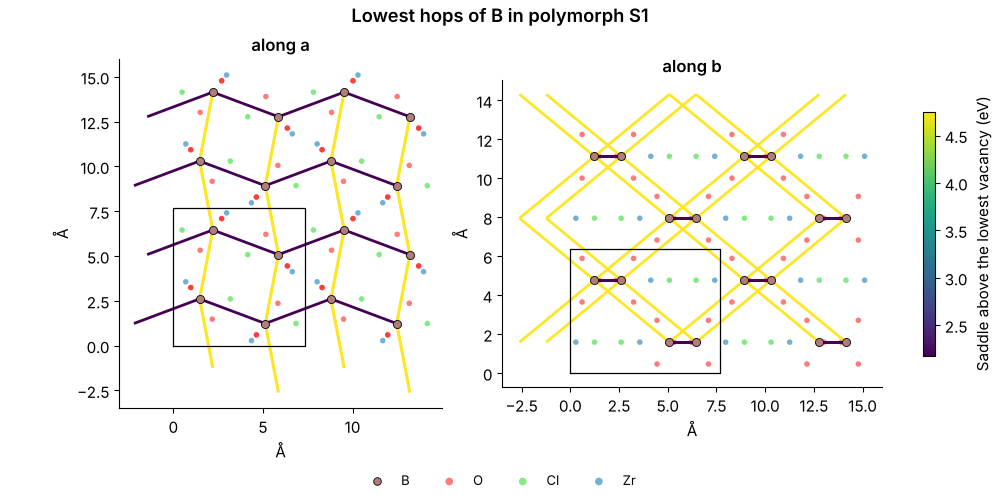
The B sites of polymorph S1 (outlined) and the hops between them whose saddles lie at most 4.74 eV above the lowest vacancy, drawn as straight lines and coloured by that height. They cross the crystal in all three directions. The black outline is the smallest cell (a, b, c = 6.36, 7.33, 7.69 Å; α, β, γ = 90°, 90°, 90°), whose axes needn't be the conventional cell's. Hops that overlap in projection may lie at different depths.

A vacancy's strain and charge reach its images, so the limiting hops were found again in 3×3×3 cells (648 sites, 19.1 Å wide). The largest of the changes in a hop's forward barrier, its backward barrier and its saddle's height above the band's lowest point is taken as the error, or 0.01 eV if it's less.

| Hop | The band's energies in the larger box (eV) | Forward and back there (eV) | In the first box (eV) |
| --- | --- | --- | --- |
| 1 | 0.000, 0.342, 0.514, 1.829, 2.086, 0.852, 0.686, -0.111, 0.000 | 2.086, 2.086 | 2.187, 2.184 |
| 3 | 0.000, 0.173, 0.928, 1.764, 3.254, 4.555, 3.336, 2.468, 0.002 | 4.555, 4.553 | 4.741, 4.739 |

In hop 1 the difference between the ends, or the band's dip below its start, changes by over 0.1 eV, so the vacancy relaxed differently in the larger box.

A B vacancy crosses the crystal along [0 1 0] over 2.19 ± 0.10 eV and in all three directions over 4.74 ± 0.19 eV. The error is the change in the limiting hop's own barrier in a larger box,
  though a way in more directions may need an earlier row's hop too, and share its error. It leaves out any change in that hop's height above the lowest vacancy, and the potential's own error. Of the 4 bands, 1 did not converge and is left out, so an easier way may exist.

With no vacancies put in, no diffusion of B through the framework was resolved in 40 ps at up to 1975 K.

## Hops of a Cl vacancy

Taking out one Cl ion leaves a cell of charge +1, by the nominal charges, and that was given to the potential. The box was 2×2×2 cells, with 192 sites and a width of 12.7 Å. All energies are differences at one charge. In Pnma the cell's 4 Cl sites are of 1 kind, with 5 distinct hops of up to 6.5 Å. The shortest, and any others needed to join the sites, were calculated, 2 in all. A longer hop, or a way through another element's sites, can be easier, so the barriers below are upper bounds in that respect.

For each hop both ends were relaxed, and a band of seven images between them was relaxed with its highest image climbing to the saddle, until no nudged force was over 0.03 eV/Å. Each band follows, with the moving ion's fractional coordinates. Energies are measured from the lowest point of all the bands, which is the vacancy's lowest form and can lie between two sites. A band can settle on a ridge or fail to converge, so those that failed, and those within 0.25 eV of the highest crossing, were tried twice more from other starts. The lowest is kept.

Hop 1 takes the ion from the site of atom 20 in cell [0 −1 0] to that of atom 17. At the highest image its neighbours are Zr at 2.43, O at 2.87, O at 2.87, O at 2.91, O at 2.91, B at 2.94 Å. The tries that converged had saddles at 0.735, 0.739 and 0.734 eV.

| Path (Å) | x | y | z | Energy (eV) |
| --- | --- | --- | --- | --- |
| 0.00 | 0.750 | -0.433 | 0.658 | 0.002 |
| 0.59 | 0.748 | -0.390 | 0.699 | 0.113 |
| 1.19 | 0.748 | -0.335 | 0.747 | 0.371 |
| 1.80 | 0.749 | -0.274 | 0.790 | 0.603 |
| 2.39 | 0.748 | -0.203 | 0.820 | 0.734 |
| 2.94 | 0.748 | -0.134 | 0.838 | 0.623 |
| 3.49 | 0.748 | -0.066 | 0.848 | 0.421 |
| 4.03 | 0.749 | 0.002 | 0.850 | 0.158 |
| 4.59 | 0.750 | 0.061 | 0.842 | 0.000 |

A hop's forward barrier is its saddle less its start, and its backward one the saddle less its end. The last column is the furthest that any other atom ends from where it began, which is large when the hop rearranges its surroundings.

| Hop | Length (Å) | Start (eV) | Saddle (eV) | End (eV) | Forward (eV) | Back (eV) | Steps | Others move (Å) |
| --- | --- | --- | --- | --- | --- | --- | --- | --- |
| 1 | 3.91 | 0.002 | 0.734 | 0.000 | 0.731 | 0.734 | 73 | 0.28 |
| 2 | 4.15 | did not converge |  |  |  |  |  |  |

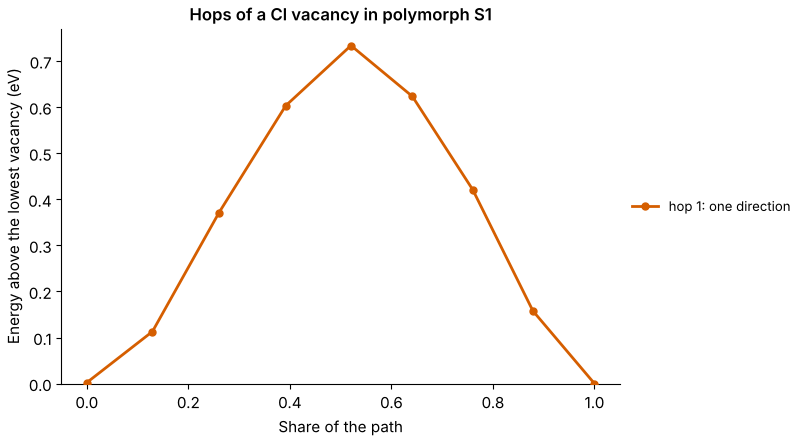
The energy along 1 hop of a Cl vacancy in polymorph S1, with a point for each image of the band.

The ends also give a vacancy's energy on each kind of site. Where the lowest and highest differ, the vacancy can relax in more than one way.

| Atoms | Lowest end (eV) | Highest end (eV) |
| --- | --- | --- |
| 17, 18, 19 and 20 | 0.000 | 0.002 |

An easy hop may only rattle a vacancy between two sites. So the hops and their copies under the symmetry were added in order of their saddles, until they joined a site to its own image in another cell. That saddle, measured from the lowest vacancy, is the barrier to crossing the crystal.

| Crosses | Barrier (eV) | Set by hop |
| --- | --- | --- |
| along [0 1 0] | 0.734 | 1 |

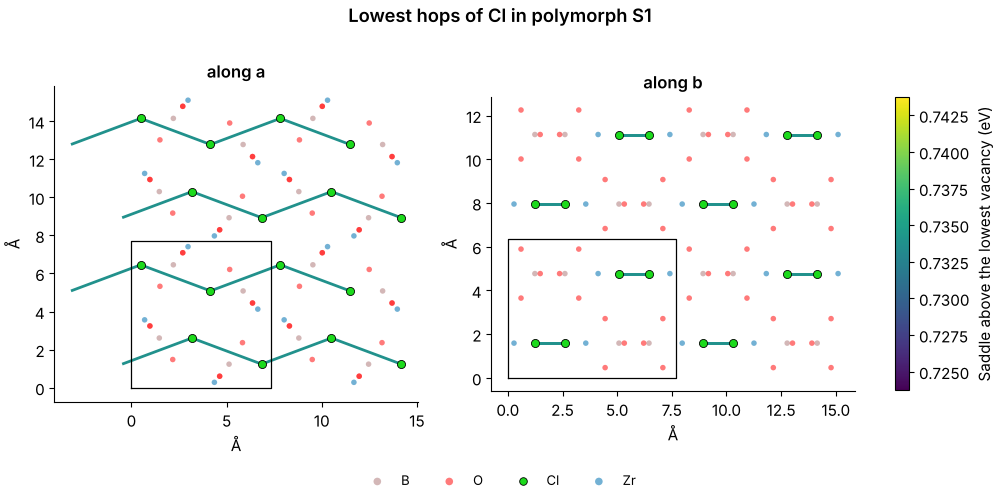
The Cl sites of polymorph S1 (outlined) and the hops between them whose saddles lie at most 0.73 eV above the lowest vacancy, drawn as straight lines and coloured by that height. They cross the crystal along [0 1 0]. The black outline is the smallest cell (a, b, c = 6.36, 7.33, 7.69 Å; α, β, γ = 90°, 90°, 90°), whose axes needn't be the conventional cell's. Hops that overlap in projection may lie at different depths.

A vacancy's strain and charge reach its images, so the limiting hop was found again in 3×3×3 cells (648 sites, 19.1 Å wide). The largest of the changes in a hop's forward barrier, its backward barrier and its saddle's height above the band's lowest point is taken as the error, or 0.01 eV if it's less.

| Hop | The band's energies in the larger box (eV) | Forward and back there (eV) | In the first box (eV) |
| --- | --- | --- | --- |
| 1 | 0.000, 0.137, 0.425, 0.671, 0.816, 0.789, 0.467, 0.121, -0.004 | 0.816, 0.820 | 0.731, 0.734 |

A Cl vacancy crosses the crystal along [0 1 0] over 0.73 ± 0.09 eV. The error is the change in the limiting hop's own barrier in a larger box,
  though a way in more directions may need an earlier row's hop too, and share its error. It leaves out any change in that hop's height above the lowest vacancy, and the potential's own error. The barrier in another direction isn't known, as the bands that would join the sites that way did not converge. Of the 2 bands, 1 did not converge and is left out, so an easier way may exist.

With no vacancies put in, no diffusion of Cl through the framework was resolved in 40 ps at up to 1975 K.

No run with vacancies was made.

Further known sources of error: forms, sites, paths or phases that the search missed.
